# The vibrations of Zn4Cu5Si2

Zn4Cu5Si2 is treated as an alloy, with no charges. These are the harmonic vibrations of its low states, in a learned interatomic potential.

## S1, at 0.0 meV/atom

Harmonic phonons, in a supercell of 88 atoms: the mean frequency is 4.97 THz and the highest 10.01 THz.
At Γ, in THz: 0.00 0.00 0.00 1.20 2.03 2.11 2.58 2.64 2.68 2.76 2.82 2.83 2.86 2.96 3.08 3.17 3.27 3.32 3.39 3.48 3.59 3.65 3.74 3.75 3.81 3.85 3.93 3.93 4.11 4.12 4.24 4.40 4.41 4.58 4.62 4.74 4.84 4.85 4.88 4.97 4.98 5.28 5.34 5.41 5.53 5.61 5.70 5.86 6.17 6.25 6.33 6.42 6.64 6.71 7.95 8.08 8.31 8.80 8.85 8.96 9.03 9.07 9.17 9.57 9.84 10.01
At the few wave vectors tested for instability, no mode lies below 0.3i THz.
The zero-point energy is 30.8 meV/atom. The vibrational free energy is -23.9 meV/atom at 300 K and -333.8 at 900 K, with entropies of 4.11 and 7.33 k per atom.

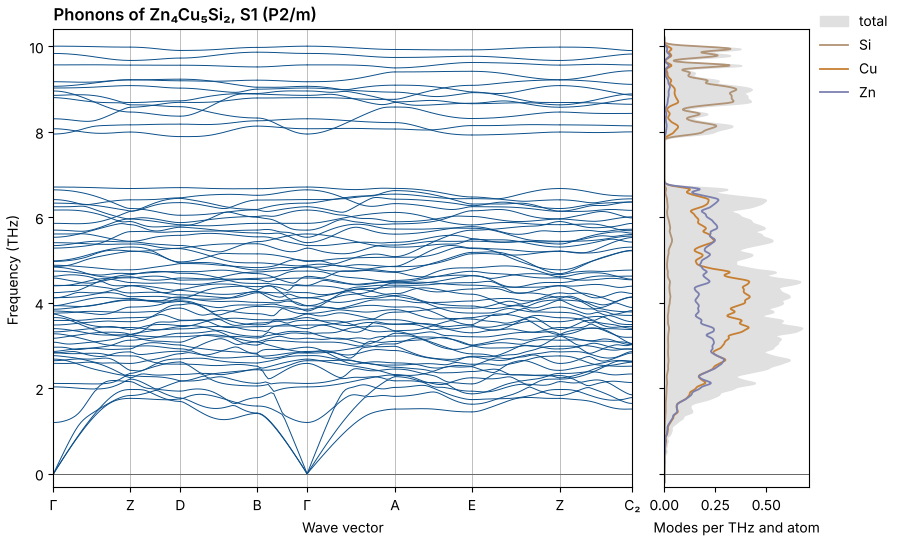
The phonon dispersion of S1, the lowest state, and its density of states by element, from finite displacements in a supercell of 704 atoms in the learned potential, with no splitting of longitudinal and transverse optical modes at Γ. No branch is imaginary. The top tenth of the frequency range, which ends near 10.0 THz, is 83% Si by kinetic energy, and the lowest 15% of the modes are 49% Zn and 47% Cu.

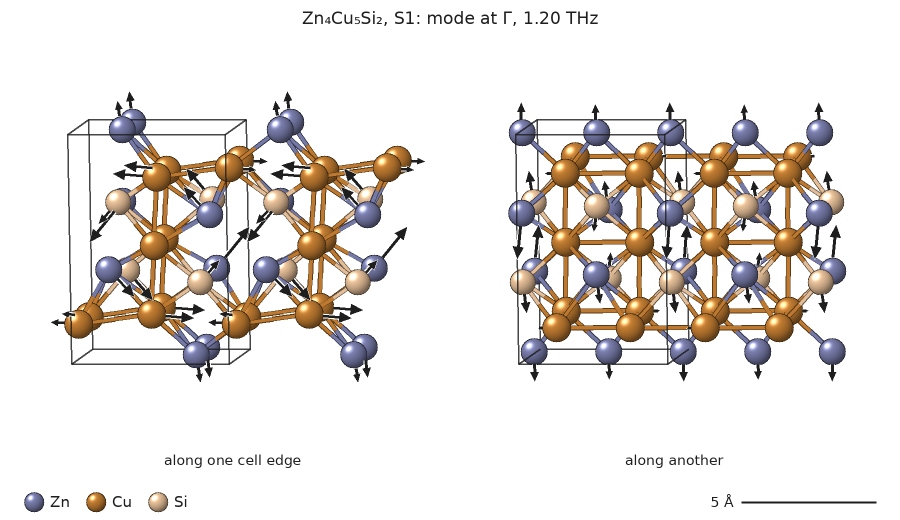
The lowest optical mode at Γ, in S1: 1.20 THz (40 cm⁻¹). By kinetic energy it is 52% Zn and 40% Cu. The arrows give the atoms' displacements, much enlarged and seen along two edges of the cell. Those under 15% of the largest are left out.

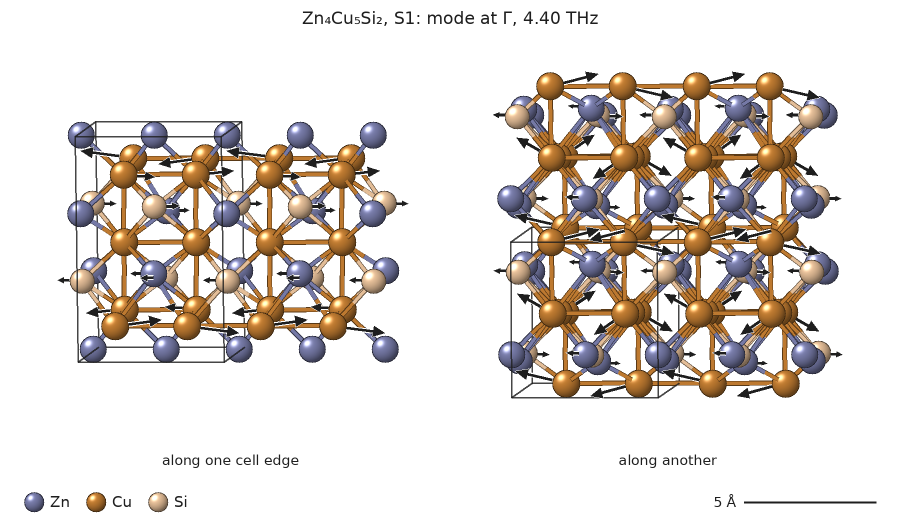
The mode at Γ in which Cu carries most of the motion, in S1: 4.40 THz (147 cm⁻¹). By kinetic energy it is 94% Cu. The arrows give the atoms' displacements, much enlarged and seen along two edges of the cell. Those under 15% of the largest are left out.

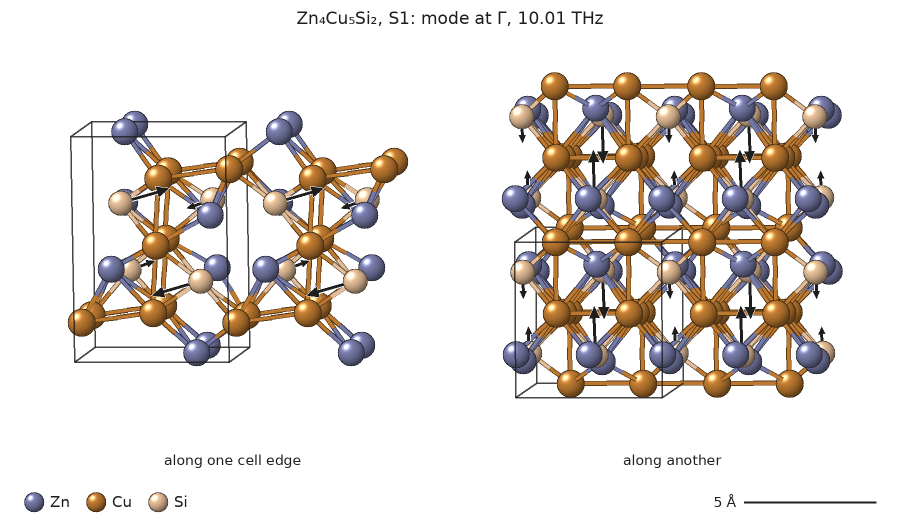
The highest mode at Γ, in S1: 10.01 THz (334 cm⁻¹). By kinetic energy it is 88% Si. The arrows give the atoms' displacements, much enlarged and seen along two edges of the cell. Those under 15% of the largest are left out.

## S4, at +6.0 meV/atom

Harmonic phonons, in a supercell of 88 atoms: the mean frequency is 4.95 THz and the highest 10.22 THz.
At the few wave vectors tested for instability, no mode lies below 0.3i THz.
The zero-point energy is 30.7 meV/atom. The vibrational free energy is -25.1 meV/atom at 300 K and -337.6 at 900 K, with entropies of 4.16 and 7.37 k per atom.

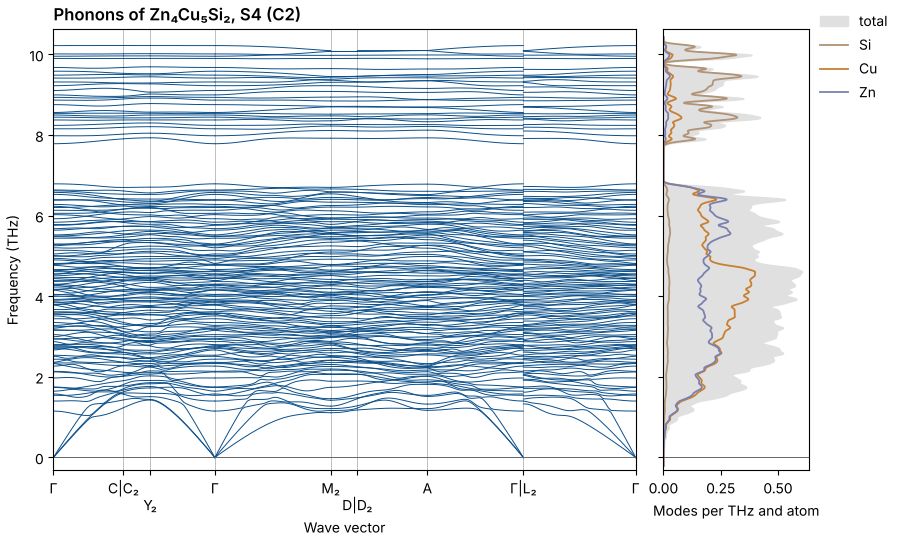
The phonon dispersion of S4, at +6.0 meV/atom, and its density of states by element, from finite displacements in a supercell of 704 atoms in the learned potential, with no splitting of longitudinal and transverse optical modes at Γ. No branch is imaginary. The top tenth of the frequency range, which ends near 10.2 THz, is 84% Si by kinetic energy, and the lowest 15% of the modes are 50% Cu and 46% Zn.

## S197, at +15.0 meV/atom

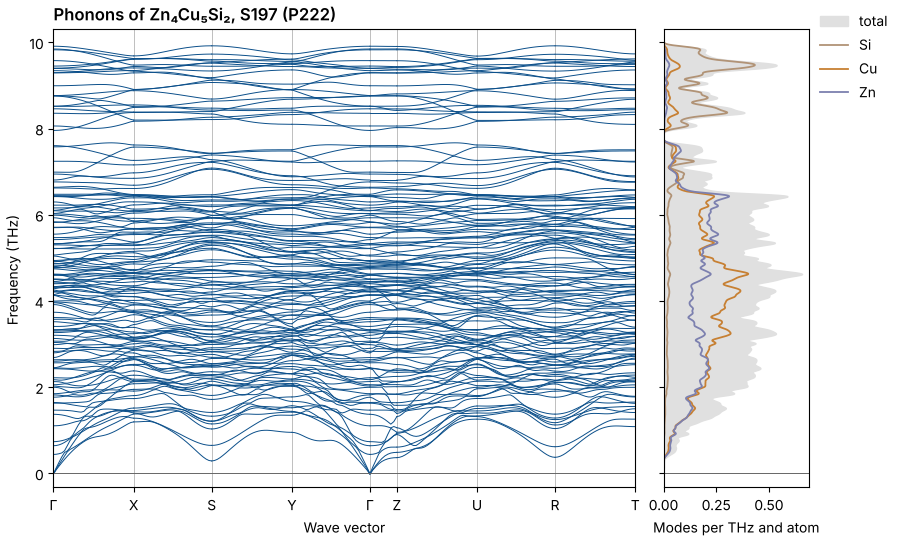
The phonon dispersion of S197, at +15.0 meV/atom, and its density of states by element, from finite displacements in a supercell of 1408 atoms in the learned potential, with no splitting of longitudinal and transverse optical modes at Γ. No branch is imaginary. The top tenth of the frequency range, which ends near 9.9 THz, is 82% Si by kinetic energy, and the lowest 15% of the modes are 49% Cu and 47% Zn.
